# Phonon polaritons: HfMo3F22, polymorph S2

The nominal charges in HfMo3F22 are Hf +4, Mo +6 and F -1.

The modes are from r²SCAN+rVV10, and the response to a field from r²SCAN, in our DFT code.

Light and a polar vibration of the same frequency mix into a phonon polariton. Its wave vector is k = 2πν√ε(ν), where ε(ν) is ε∞ plus each mode's S/(ν₀² − ν²). The strengths S follow from the Born charges and the modes, and are printed in the log of the infrared spectrum.

With ε∞ of 2.408, 2.396 and 2.327 along x, y and z, and without damping, these give the following. A dash marks a negative permittivity, at which no wave travels. Only the diagonal is used, which is approximate in a crystal of this low symmetry.

| cm⁻¹ | ε xx | ε yy | ε zz | k/2π along x, y, z's fields (cm⁻¹) |
| --- | --- | --- | --- | --- |
| 10.4 | 5.29 | 4.39 | 3.94 | 24 22 21 |
| 20.4 | 5.59 | 4.46 | 4.02 | 48 43 41 |
| 30.4 | -2.95 | 4.56 | 1.71 | – 65 40 |
| 40.4 | 5.74 | 4.24 | 3.86 | 97 83 79 |
| 50.4 | 5.00 | 4.33 | 3.70 | 113 105 97 |
| 60.4 | -0.45 | 1.83 | 1.59 | – 82 76 |
| 70.4 | 4.76 | 4.18 | 3.84 | 154 144 138 |
| 80.4 | 3.79 | 4.09 | 3.90 | 157 163 159 |
| 90.4 | 3.23 | 4.28 | 3.96 | 162 187 180 |
| 100.4 | 4.36 | 4.52 | 4.04 | 210 214 202 |
| 110.4 | 4.98 | 4.73 | 4.27 | 246 240 228 |
| 120.4 | 5.56 | 5.25 | 4.02 | 284 276 241 |
| 130.4 | 7.25 | 6.10 | 4.69 | 351 322 282 |
| 140.4 | 4.27 | 4.81 | 5.15 | 290 308 319 |
| 150.4 | -6.68 | -11.25 | -25.87 | – – – |
| 160.4 | 4.19 | 4.68 | 3.09 | 328 347 282 |
| 170.4 | 6.91 | 5.31 | 4.37 | 448 392 356 |
| 180.4 | 48.40 | 8.00 | 16.44 | 1255 510 732 |
| 190.4 | 1.24 | 8.54 | 3.70 | 212 557 366 |
| 200.4 | 3.66 | -5.78 | 1.94 | 384 – 279 |
| 210.4 | 5.16 | 3.51 | 4.17 | 478 394 429 |
| 220.4 | 7.37 | 5.81 | 5.40 | 598 531 512 |
| 230.4 | 16.07 | 10.23 | 8.42 | 924 737 668 |
| 240.4 | -18.30 | -49.81 | -14.73 | – – – |
| 250.4 | -2.33 | -1.00 | -3.79 | – – – |
| 260.4 | -0.36 | -1.22 | -0.50 | – – – |
| 270.4 | 1.03 | 0.79 | 0.94 | 275 240 263 |
| 280.4 | 1.89 | 0.54 | 1.47 | 385 206 340 |
| 290.4 | 3.09 | 1.84 | 2.25 | 510 393 435 |
| 300.4 | -0.67 | 2.20 | 0.98 | – 445 297 |
| 310.4 | 1.48 | 1.49 | 2.25 | 377 379 465 |
| 320.4 | 1.76 | 2.57 | 2.13 | 425 514 467 |
| 330.4 | 2.14 | 3.21 | 2.39 | 483 592 511 |
| 340.4 | 2.37 | 5.47 | 2.84 | 524 796 574 |
| 350.4 | 2.55 | 0.04 | 2.09 | 560 70 507 |
| 360.4 | 2.71 | 1.76 | 2.43 | 593 478 562 |
| 370.4 | 2.85 | 2.20 | 2.56 | 626 550 593 |
| 380.4 | 2.99 | 2.44 | 2.66 | 658 594 621 |
| 390.4 | 3.14 | 2.61 | 2.75 | 692 630 647 |
| 400.4 | 3.30 | 2.74 | 2.83 | 728 663 674 |
| 410.4 | 3.50 | 2.86 | 2.92 | 768 694 701 |
| 420.4 | 3.76 | 2.97 | 3.02 | 815 724 730 |
| 430.4 | 4.15 | 3.08 | 3.14 | 877 755 763 |
| 440.4 | 4.91 | 3.21 | 3.36 | 976 788 807 |
| 450.4 | 7.30 | 3.39 | 3.94 | 1217 829 894 |
| 460.4 | -22.25 | 2.49 | -2.76 | – 727 – |
| 470.4 | -0.12 | 3.39 | 2.34 | – 865 719 |
| 480.4 | 1.44 | 3.60 | 2.74 | 576 912 796 |
| 490.4 | 2.05 | 3.85 | 2.95 | 701 962 842 |
| 500.4 | 2.39 | 4.21 | 3.11 | 774 1027 882 |
| 510.4 | 2.64 | 4.91 | 3.31 | 829 1131 928 |
| 520.4 | 2.83 | 7.53 | 3.80 | 875 1428 1014 |
| 530.4 | 3.00 | -4.61 | 1.95 | 918 – 742 |
| 540.4 | 3.15 | 1.45 | 2.99 | 959 650 935 |
| 550.4 | 3.30 | 2.42 | 3.23 | 1000 857 989 |
| 560.4 | 3.46 | 2.89 | 3.39 | 1042 952 1032 |
| 570.4 | 3.63 | 3.20 | 3.55 | 1086 1021 1074 |
| 580.4 | 3.81 | 3.47 | 3.71 | 1133 1081 1118 |
| 590.4 | 4.02 | 3.73 | 3.90 | 1184 1140 1165 |
| 600.4 | 4.27 | 4.00 | 4.12 | 1241 1201 1219 |
| 610.4 | 4.59 | 4.32 | 4.41 | 1307 1269 1281 |
| 620.4 | 5.00 | 4.71 | 4.80 | 1387 1346 1359 |
| 630.4 | 5.65 | 5.24 | 5.41 | 1498 1444 1466 |
| 640.4 | 6.24 | 6.22 | 6.60 | 1600 1597 1645 |
| 650.4 | 8.15 | 6.84 | 10.46 | 1857 1700 2104 |
| 660.4 | 4.49 | 7.08 | -2.19 | 1399 1757 – |
| 670.4 | 9.12 | 16.43 | 5.95 | 2025 2718 1635 |
| 680.4 | 15.71 | 11.32 | 6.06 | 2697 2290 1675 |
| 690.4 | 77.28 | 47.52 | 13.22 | 6069 4759 2511 |
| 700.4 | -4.86 | 31.60 | 42.27 | – 3937 4554 |
| 710.4 | -11.56 | -22.88 | -280.94 | – – – |
| 720.4 | -4.48 | -4.09 | -6.91 | – – – |
| 730.4 | -2.63 | -1.89 | -0.93 | – – – |
| 740.4 | -1.57 | 0.12 | -0.26 | – 257 – |
| 750.4 | -0.92 | -1.96 | -0.56 | – – – |
| 760.4 | -0.45 | -0.76 | -1.67 | – – – |
| 770.4 | -0.04 | -0.22 | 0.54 | – – 567 |
| 780.4 | 0.20 | 0.10 | -0.06 | 347 252 – |
| 790.4 | 0.42 | 0.36 | 0.28 | 514 475 419 |
| 800.4 | 0.61 | 0.56 | 0.52 | 623 601 580 |
| 810.4 | 0.76 | 0.73 | 0.71 | 705 691 684 |
| 820.4 | 0.89 | 0.86 | 0.86 | 772 763 762 |
| 830.4 | 1.00 | 0.98 | 0.99 | 829 822 825 |
| 840.4 | 1.09 | 1.08 | 1.09 | 878 874 878 |
| 850.4 | 1.18 | 1.17 | 1.18 | 922 919 924 |
| 860.4 | 1.25 | 1.24 | 1.26 | 962 960 965 |
| 870.4 | 1.32 | 1.31 | 1.33 | 999 997 1003 |
| 880.4 | 1.38 | 1.37 | 1.39 | 1033 1032 1037 |
| 890.4 | 1.43 | 1.43 | 1.44 | 1065 1064 1069 |
| 900.4 | 1.48 | 1.48 | 1.49 | 1095 1094 1099 |
| 910.4 | 1.52 | 1.52 | 1.53 | 1124 1123 1127 |
| 920.4 | 1.56 | 1.56 | 1.57 | 1151 1151 1154 |
| 930.4 | 1.60 | 1.60 | 1.61 | 1177 1177 1180 |
| 940.4 | 1.64 | 1.63 | 1.64 | 1203 1202 1205 |
| 950.4 | 1.67 | 1.67 | 1.67 | 1227 1227 1229 |
| 960.4 | 1.70 | 1.70 | 1.70 | 1251 1251 1252 |
| 970.4 | 1.72 | 1.72 | 1.72 | 1274 1274 1274 |

Where some of the whole tensor's principal values are negative and others positive the crystal is hyperbolic, and guides light on cones. These are the ranges over which the number of negative values stays the same, leaving out those narrower than 3 cm⁻¹:

| From (cm⁻¹) | To (cm⁻¹) | Signs |
| --- | --- | --- |
| 152 | 158 | one principal value negative |
| 181 | 190 | one principal value negative |
| 198 | 204 | one principal value negative |
| 236 | 239 | one principal value negative |
| 242 | 245 | two negative |
| 246 | 251 | all three negative |
| 251 | 255 | two negative |
| 257 | 261 | all three negative |
| 298 | 302 | one principal value negative |
| 345 | 351 | one principal value negative |
| 459 | 474 | one principal value negative |
| 527 | 536 | one principal value negative |
| 657 | 664 | one principal value negative |
| 694 | 697 | two negative |
| 703 | 710 | two negative |
| 710 | 731 | all three negative |
| 738 | 744 | two negative |
| 745 | 750 | all three negative |
| 751 | 755 | two negative |
| 755 | 770 | all three negative |
| 776 | 782 | one principal value negative |

A flat face binds a surface polariton near where ε rises through −1, and a small sphere resonates where it rises through −2. Taking each axis as if it were isotropic, and leaving out crossings that lie within 1 cm⁻¹ of a mode with strength along that axis:

| Axis | ε = −1 (cm⁻¹) | ε = −2 (cm⁻¹) |
| --- | --- | --- |
| x | 136, 154, 187, 258, 300, 468, 658, 749 | 136, 154, 186, 251, 300, 466, 658, 736 |
| y | 202, 250, 261, 349, 533, 674, 737, 757 | 202, 249, 259, 348, 532, 674, 730, 750 |
| z | 154, 183, 199, 243, 259, 299, 461, 528, 661, 699, 703, 730, 739, 750, 764 | 154, 183, 243, 258, 461, 660, 699, 703, 729, 736, 748, 759 |

With a break of under 0.5 cm⁻¹ taken as none, the widest band in which ε is under −1 is 692.5–749.1 cm⁻¹ along x, 710.2–733.7 cm⁻¹ along y and 710.2–730.4 cm⁻¹ along z. Such a band can end within 1 cm⁻¹ of a mode, and so at a crossing that the table leaves out.

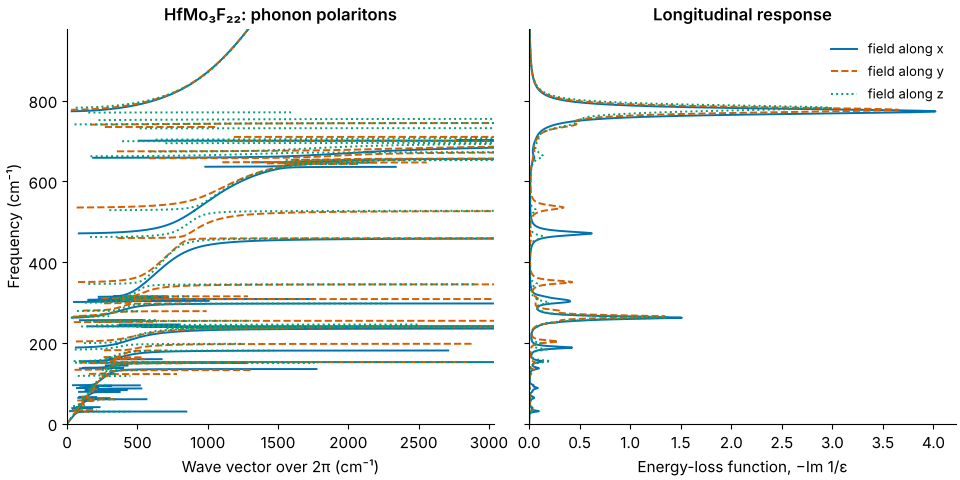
Left: the dispersion of light in polymorph S2 of HfMo3F22, without damping, for a field along each Cartesian axis. No wave travels where a curve is missing. Right: the energy-loss function with the assumed widths, which peaks at the longitudinal frequencies.

The widest ranges over which it is hyperbolic without a break, on a grid with steps of 0.16 cm⁻¹, are 459–474, 527–536 and 773–782 cm⁻¹.
